# Photoelasticity: Na3Hg2HN6O19, polymorph F1

The nominal charges in Na3Hg2HN6O19 are Na +1, Hg +2, H +1, N +5 and O -2.

The state of this polymorph that was run is F1-1.

The modes are from r²SCAN+rVV10, and the response to a field from r²SCAN, in our DFT code.

A strain changes the refractive indices. The photoelastic tensor p is the slope of the inverse of ε∞ against the strain.

The relaxed cell was strained in each of the six ways, in both senses, with the atoms held at their fractional places. The stress in GPa, positive in tension, and the forces in eV/Å are from r²SCAN+rVV10 on a mesh of 4×4×3 k-points. ε∞ is from r²SCAN on a mesh of 3×3×2. Shears are engineering strains, and tensors are listed as xx, yy, zz, yz, xz and xy. Our DFT code returned:

```
strain xx +1%
stress 1.7866 0.6865 0.8026 0.0000 -0.1434 0.0000
ε∞ 2.501731 2.602453 2.818388 0.000000 -0.027354 0.000000
H1 0.18215 -0.05353 -0.12265
H2 -0.18215 -0.05353 0.12265
N1 -0.00882 0.05420 0.03472
N2 -0.05108 0.03796 -0.04854
N3 0.00260 0.02189 -0.02878
N4 0.05108 0.03796 0.04854
N5 -0.08204 -0.00694 0.08748
N6 0.00882 0.05420 -0.03472
N7 0.00319 -0.00690 0.03922
N8 -0.00319 -0.00690 -0.03922
N9 0.08204 -0.00694 -0.08748
N10 0.07497 -0.10752 -0.13098
N11 -0.00260 0.02189 0.02878
N12 -0.07497 -0.10752 0.13098
O1 0.06453 0.08823 -0.01041
O2 0.02560 0.02090 -0.01522
O3 0.11570 0.12110 -0.08218
O4 0.00019 0.01698 0.00852
O5 -0.64262 0.10099 0.05641
O6 0.12373 0.10549 -0.13505
O7 0.32102 -0.03863 -0.27352
O8 -0.16746 -0.06343 0.05354
O9 -0.18207 0.11355 0.13438
O10 0.31564 -0.19083 0.12563
O11 -0.36840 -0.22762 0.01077
O12 0.00071 0.03148 -0.02938
O13 0.09917 -0.15944 -0.04949
O14 0.13966 0.07277 0.07413
O15 -0.22976 0.03913 -0.20731
O16 0.36840 -0.22762 -0.01077
O17 -0.02560 0.02090 0.01522
O18 -0.00026 -0.02068 -0.01497
O19 0.44328 0.09203 0.18539
O20 -0.32102 -0.03863 0.27352
O21 0.64262 0.10099 -0.05641
O22 -0.00071 0.03148 0.02938
O23 0.22976 0.03913 0.20731
O24 -0.11570 0.12110 0.08218
O25 -0.44328 0.09203 -0.18539
O26 -0.08913 -0.05791 0.08303
O27 -0.00019 0.01698 -0.00852
O28 -0.31564 -0.19083 -0.12563
O29 0.00026 -0.02068 0.01497
O30 0.08913 -0.05791 -0.08303
O31 -0.09917 -0.15944 0.04949
O32 0.16746 -0.06343 -0.05354
O33 -0.18545 0.03525 0.12215
O34 0.18545 0.03525 -0.12215
O35 0.18207 0.11355 -0.13438
O36 -0.06453 0.08823 0.01041
O37 -0.12373 0.10549 0.13505
O38 -0.13966 0.07277 -0.07413
Na1 -0.02000 -0.01247 0.00475
Na2 0.00708 0.00156 -0.00208
Na3 -0.01669 0.00469 -0.00447
Na4 -0.00708 0.00156 0.00208
Na5 0.02000 -0.01247 -0.00475
Na6 0.01669 0.00469 0.00447
Hg1 0.04551 -0.00725 0.02475
Hg2 0.02680 -0.00502 -0.01117
Hg3 -0.04551 -0.00725 -0.02475
Hg4 -0.02680 -0.00502 0.01117

strain xx -1%
stress -1.8856 -0.7277 -0.8587 0.0000 0.1495 0.0000
ε∞ 2.498070 2.611748 2.829346 0.000000 -0.030177 0.000000
H1 -0.19095 0.05764 0.13451
H2 0.19095 0.05764 -0.13451
N1 0.01208 -0.06550 -0.03731
N2 0.07154 -0.04903 0.04681
N3 0.00105 -0.01651 0.02497
N4 -0.07154 -0.04903 -0.04681
N5 0.09790 0.00424 -0.09209
N6 -0.01208 -0.06550 0.03731
N7 -0.00429 0.00855 -0.04102
N8 0.00429 0.00855 0.04102
N9 -0.09790 0.00424 0.09209
N10 -0.10467 0.12299 0.14323
N11 -0.00105 -0.01651 -0.02497
N12 0.10467 0.12299 -0.14323
O1 -0.06728 -0.08864 0.00881
O2 -0.02711 -0.02353 0.01830
O3 -0.11339 -0.12526 0.08462
O4 -0.00061 -0.01721 -0.01042
O5 0.70152 -0.11162 -0.05982
O6 -0.12156 -0.10968 0.13759
O7 -0.33337 0.04096 0.28772
O8 0.17075 0.06357 -0.05288
O9 0.18409 -0.11909 -0.13463
O10 -0.32863 0.20356 -0.13387
O11 0.39001 0.24659 -0.01314
O12 -0.00006 -0.03471 0.02973
O13 -0.10009 0.16139 0.05242
O14 -0.14007 -0.07587 -0.07617
O15 0.23521 -0.03991 0.21588
O16 -0.39001 0.24659 0.01314
O17 0.02711 -0.02353 -0.01830
O18 -0.00005 0.01856 0.01539
O19 -0.46822 -0.09877 -0.19679
O20 0.33337 0.04096 -0.28772
O21 -0.70152 -0.11162 0.05982
O22 0.00006 -0.03471 -0.02973
O23 -0.23521 -0.03991 -0.21588
O24 0.11339 -0.12526 -0.08462
O25 0.46822 -0.09877 0.19679
O26 0.08634 0.06039 -0.08723
O27 0.00061 -0.01721 0.01042
O28 0.32863 0.20356 0.13387
O29 0.00005 0.01856 -0.01539
O30 -0.08634 0.06039 0.08723
O31 0.10009 0.16139 -0.05242
O32 -0.17075 0.06357 0.05288
O33 0.19483 -0.03839 -0.12989
O34 -0.19483 -0.03839 0.12989
O35 -0.18409 -0.11909 0.13463
O36 0.06728 -0.08864 -0.00881
O37 0.12156 -0.10968 -0.13759
O38 0.14007 -0.07587 0.07617
Na1 0.02237 0.01462 -0.00471
Na2 -0.00830 -0.00260 0.00222
Na3 0.01776 -0.00444 0.00551
Na4 0.00830 -0.00260 -0.00222
Na5 -0.02237 0.01462 0.00471
Na6 -0.01776 -0.00444 -0.00551
Hg1 -0.04725 0.00699 -0.02510
Hg2 -0.02899 0.01071 0.01241
Hg3 0.04725 0.00699 0.02510
Hg4 0.02899 0.01071 -0.01241

strain yy +1%
stress 0.6880 2.2456 0.8195 0.0000 -0.0543 0.0000
ε∞ 2.496142 2.609601 2.823722 0.000000 -0.027322 0.000000
H1 0.00415 -0.01655 -0.00229
H2 -0.00415 -0.01655 0.00229
N1 -0.05942 -0.00840 -0.07875
N2 -0.08587 0.05576 0.00152
N3 -0.07342 0.14550 -0.02141
N4 0.08587 0.05576 -0.00152
N5 0.12102 -0.03312 -0.08740
N6 0.05942 -0.00840 0.07875
N7 0.00196 -0.06878 0.10405
N8 -0.00196 -0.06878 -0.10405
N9 -0.12102 -0.03312 0.08740
N10 0.05790 0.01841 0.02032
N11 0.07342 0.14550 0.02141
N12 -0.05790 0.01841 -0.02032
O1 0.13456 0.36169 -0.18793
O2 -0.00939 0.00565 0.13211
O3 0.15022 0.50653 -0.00049
O4 0.09180 0.59383 0.10712
O5 -0.07720 0.02614 0.05191
O6 0.11621 0.11492 -0.09086
O7 0.07798 -0.01064 -0.07266
O8 -0.02365 -0.11743 0.15418
O9 -0.03143 0.04287 0.02612
O10 0.19966 -0.26121 -0.03229
O11 -0.17526 -0.11010 0.00709
O12 -0.07778 0.22466 -0.12373
O13 0.24679 -0.50363 0.06390
O14 0.06904 0.04061 0.03857
O15 -0.02922 -0.07503 -0.09232
O16 0.17526 -0.11010 -0.00709
O17 0.00939 0.00565 -0.13211
O18 0.09488 -0.46527 -0.17119
O19 0.01929 0.07601 0.09052
O20 -0.07798 -0.01064 0.07266
O21 0.07720 0.02614 -0.05191
O22 0.07778 0.22466 0.12373
O23 0.02922 -0.07503 0.09232
O24 -0.15022 0.50653 0.00049
O25 -0.01929 0.07601 -0.09052
O26 -0.05191 -0.48089 0.16274
O27 -0.09180 0.59383 -0.10712
O28 -0.19966 -0.26121 0.03229
O29 -0.09488 -0.46527 0.17119
O30 0.05191 -0.48089 -0.16274
O31 -0.24679 -0.50363 -0.06390
O32 0.02365 -0.11743 -0.15418
O33 0.02936 -0.11574 -0.00332
O34 -0.02936 -0.11574 0.00332
O35 0.03143 0.04287 -0.02612
O36 -0.13456 0.36169 0.18793
O37 -0.11621 0.11492 0.09086
O38 -0.06904 0.04061 -0.03857
Na1 0.00519 -0.00563 -0.00166
Na2 0.00421 0.00749 0.01106
Na3 0.01044 0.00470 -0.00057
Na4 -0.00421 0.00749 -0.01106
Na5 -0.00519 -0.00563 0.00166
Na6 -0.01044 0.00470 0.00057
Hg1 0.00444 -0.00526 -0.03242
Hg2 0.00149 0.05294 -0.01919
Hg3 -0.00444 -0.00526 0.03242
Hg4 -0.00149 0.05294 0.01919

strain yy -1%
stress -0.7263 -2.4053 -0.8747 0.0000 0.0581 0.0000
ε∞ 2.503665 2.604548 2.823988 0.000000 -0.030202 0.000000
H1 -0.00837 0.01918 0.00710
H2 0.00837 0.01918 -0.00710
N1 0.05650 0.02195 0.09161
N2 0.09467 -0.05769 -0.00671
N3 0.09506 -0.16326 0.01287
N4 -0.09467 -0.05769 0.00671
N5 -0.13601 0.03950 0.10892
N6 -0.05650 0.02195 -0.09161
N7 -0.00363 0.09272 -0.13053
N8 0.00363 0.09272 0.13053
N9 0.13601 0.03950 -0.10892
N10 -0.05685 -0.02171 -0.02940
N11 -0.09506 -0.16326 -0.01287
N12 0.05685 -0.02171 0.02940
O1 -0.14582 -0.38332 0.20490
O2 0.00947 -0.01927 -0.12586
O3 -0.16366 -0.54430 0.00171
O4 -0.10166 -0.64698 -0.12116
O5 0.07549 -0.02230 -0.05145
O6 -0.11588 -0.11473 0.09021
O7 -0.07780 0.01050 0.07000
O8 0.02438 0.12009 -0.16096
O9 0.02964 -0.04438 -0.02112
O10 -0.20753 0.26781 0.03544
O11 0.18064 0.10937 -0.00787
O12 0.08078 -0.23349 0.13443
O13 -0.27052 0.53401 -0.06734
O14 -0.07030 -0.04189 -0.03898
O15 0.02968 0.07420 0.09086
O16 -0.18064 0.10937 0.00787
O17 -0.00947 -0.01927 0.12586
O18 -0.10375 0.49268 0.18615
O19 -0.01987 -0.07557 -0.08839
O20 0.07780 0.01050 -0.07000
O21 -0.07549 -0.02230 0.05145
O22 -0.08078 -0.23349 -0.13443
O23 -0.02968 0.07420 -0.09086
O24 0.16366 -0.54430 -0.00171
O25 0.01987 -0.07557 0.08839
O26 0.05502 0.51340 -0.18040
O27 0.10166 -0.64698 0.12116
O28 0.20753 0.26781 -0.03544
O29 0.10375 0.49268 -0.18615
O30 -0.05502 0.51340 0.18040
O31 0.27052 0.53401 0.06734
O32 -0.02438 0.12009 0.16096
O33 -0.02955 0.12871 -0.00111
O34 0.02955 0.12871 0.00111
O35 -0.02964 -0.04438 0.02112
O36 0.14582 -0.38332 -0.20490
O37 0.11588 -0.11473 -0.09021
O38 0.07030 -0.04189 0.03898
Na1 -0.00532 0.00632 0.00284
Na2 -0.00493 -0.01017 -0.01200
Na3 -0.01134 -0.00334 0.00160
Na4 0.00493 -0.01017 0.01200
Na5 0.00532 0.00632 -0.00284
Na6 0.01134 -0.00334 -0.00160
Hg1 0.00092 0.00358 0.03415
Hg2 0.00248 -0.05161 0.02040
Hg3 -0.00092 0.00358 -0.03415
Hg4 -0.00248 -0.05161 -0.02040

strain zz +1%
stress 0.8045 0.8209 2.4407 0.0000 -0.2163 0.0000
ε∞ 2.497314 2.606018 2.834745 0.000000 -0.029764 0.000000
H1 0.10674 -0.03925 -0.12114
H2 -0.10674 -0.03925 0.12114
N1 0.09672 -0.02274 0.06722
N2 0.16026 -0.09923 -0.02416
N3 0.07615 -0.09953 -0.03338
N4 -0.16026 -0.09923 0.02416
N5 -0.07393 0.05102 0.05849
N6 -0.09672 -0.02274 -0.06722
N7 -0.01363 0.10778 -0.01217
N8 0.01363 0.10778 0.01217
N9 0.07393 0.05102 -0.05849
N10 -0.10683 0.03074 0.04562
N11 -0.07615 -0.09953 0.03338
N12 0.10683 0.03074 -0.04562
O1 -0.04300 0.17417 -0.17853
O2 -0.05986 -0.01663 0.52381
O3 0.02707 0.04003 -0.02331
O4 -0.00613 0.14451 0.18175
O5 -0.05364 0.00710 0.05168
O6 0.23269 0.04414 -0.41418
O7 0.23614 0.00948 -0.21707
O8 -0.05735 -0.21431 0.26330
O9 -0.17634 0.06230 0.57420
O10 0.09053 -0.02235 0.05876
O11 -0.08986 -0.03794 0.01362
O12 0.08639 0.17263 -0.37337
O13 0.03387 -0.08134 0.02180
O14 0.10465 0.08898 0.48961
O15 -0.24306 -0.12561 -0.35050
O16 0.08986 -0.03794 -0.01362
O17 0.05986 -0.01663 -0.52381
O18 0.06481 -0.18954 -0.33230
O19 0.14242 0.14499 0.21011
O20 -0.23614 0.00948 0.21707
O21 0.05364 0.00710 -0.05168
O22 -0.08639 0.17263 0.37337
O23 0.24306 -0.12561 0.35050
O24 -0.02707 0.04003 0.02331
O25 -0.14242 0.14499 -0.21011
O26 -0.09840 -0.11290 0.10606
O27 0.00613 0.14451 -0.18175
O28 -0.09053 -0.02235 -0.05876
O29 -0.06481 -0.18954 0.33230
O30 0.09840 -0.11290 -0.10606
O31 -0.03387 -0.08134 -0.02180
O32 0.05735 -0.21431 -0.26330
O33 -0.13143 -0.00423 0.05086
O34 0.13143 -0.00423 -0.05086
O35 0.17634 0.06230 -0.57420
O36 0.04300 0.17417 0.17853
O37 -0.23269 0.04414 0.41418
O38 -0.10465 0.08898 -0.48961
Na1 -0.00443 0.02155 0.01787
Na2 0.00226 -0.00731 0.01315
Na3 -0.00704 -0.00230 -0.00926
Na4 -0.00226 -0.00731 -0.01315
Na5 0.00443 0.02155 -0.01787
Na6 0.00704 -0.00230 0.00926
Hg1 -0.01105 -0.00904 -0.04659
Hg2 0.00957 -0.01514 -0.01623
Hg3 0.01105 -0.00904 0.04659
Hg4 -0.00957 -0.01514 0.01623

strain zz -1%
stress -0.8570 -0.8732 -2.6005 0.0000 0.2293 0.0000
ε∞ 2.502559 2.608173 2.813342 0.000000 -0.027880 0.000000
H1 -0.11305 0.04249 0.12835
H2 0.11305 0.04249 -0.12835
N1 -0.11493 0.02275 -0.07976
N2 -0.18182 0.11709 0.01780
N3 -0.07982 0.12179 0.02383
N4 0.18182 0.11709 -0.01780
N5 0.08609 -0.05704 -0.05615
N6 0.11493 0.02275 0.07976
N7 0.01088 -0.11902 0.04492
N8 -0.01088 -0.11902 -0.04492
N9 -0.08609 -0.05704 0.05615
N10 0.11543 -0.03931 -0.06032
N11 0.07982 0.12179 -0.02383
N12 -0.11543 -0.03931 0.06032
O1 0.04223 -0.18232 0.18312
O2 0.06711 0.01849 -0.57370
O3 -0.02341 -0.03919 0.02248
O4 0.00673 -0.14881 -0.18706
O5 0.05334 -0.00641 -0.05103
O6 -0.24769 -0.04865 0.43494
O7 -0.24676 -0.00928 0.21969
O8 0.06060 0.22996 -0.27655
O9 0.19089 -0.06934 -0.61085
O10 -0.08887 0.02048 -0.05650
O11 0.08854 0.03619 -0.01608
O12 -0.09529 -0.18975 0.40049
O13 -0.03470 0.07871 -0.01970
O14 -0.11628 -0.10033 -0.53000
O15 0.26011 0.13514 0.36531
O16 -0.08854 0.03619 0.01608
O17 -0.06711 0.01849 0.57370
O18 -0.06903 0.19862 0.34641
O19 -0.14911 -0.14968 -0.20829
O20 0.24676 -0.00928 -0.21969
O21 -0.05334 -0.00641 0.05103
O22 0.09529 -0.18975 -0.40049
O23 -0.26011 0.13514 -0.36531
O24 0.02341 -0.03919 -0.02248
O25 0.14911 -0.14968 0.20829
O26 0.09956 0.11804 -0.11030
O27 -0.00673 -0.14881 0.18706
O28 0.08887 0.02048 0.05650
O29 0.06903 0.19862 -0.34641
O30 -0.09956 0.11804 0.11030
O31 0.03470 0.07871 0.01970
O32 -0.06060 0.22996 0.27655
O33 0.14379 0.00332 -0.04352
O34 -0.14379 0.00332 0.04352
O35 -0.19089 -0.06934 0.61085
O36 -0.04223 -0.18232 -0.18312
O37 0.24769 -0.04865 -0.43494
O38 0.11628 -0.10033 0.53000
Na1 0.00450 -0.02289 -0.02045
Na2 -0.00203 0.00763 -0.01542
Na3 0.00615 0.00308 0.01058
Na4 0.00203 0.00763 0.01542
Na5 -0.00450 -0.02289 0.02045
Na6 -0.00615 0.00308 -0.01058
Hg1 0.02063 0.00861 0.05535
Hg2 -0.00907 0.01963 0.01913
Hg3 -0.02063 0.00861 -0.05535
Hg4 0.00907 0.01963 -0.01913

strain yz +2%
stress -0.0206 -0.0472 -0.0488 1.7458 0.0028 -0.2112
ε∞ 2.500059 2.607260 2.824204 0.011714 -0.028728 0.000075
H1 0.08099 -0.04170 -0.06411
H2 0.08484 0.04119 -0.06776
N1 0.13173 -0.18261 -0.03258
N2 0.00597 0.02905 -0.27007
N3 0.10183 -0.00247 -0.21420
N4 0.01604 -0.02419 -0.26105
N5 -0.07547 -0.20726 0.11968
N6 0.13875 0.20950 -0.05206
N7 -0.10321 0.37136 0.25154
N8 -0.11207 -0.39267 0.28562
N9 -0.06514 0.18161 0.09662
N10 -0.11490 0.04734 0.02825
N11 0.10409 0.03531 -0.18509
N12 -0.13278 -0.06843 0.05974
O1 -0.00362 -0.48039 0.41170
O2 -0.02669 0.31541 -0.12450
O3 -0.15335 -0.04274 0.11325
O4 0.00460 0.30062 0.33487
O5 -0.11550 0.10685 0.08347
O6 -0.20227 -0.23738 0.12338
O7 0.03757 -0.18663 0.01332
O8 0.09659 0.35424 -0.45590
O9 -0.19669 0.10028 0.17945
O10 -0.08072 -0.00655 -0.09785
O11 0.00707 -0.01242 -0.16738
O12 0.02649 -0.37230 0.38785
O13 0.05833 0.13548 -0.23758
O14 0.16694 0.12538 0.23880
O15 -0.04774 -0.23507 -0.25013
O16 0.00089 0.01127 -0.16796
O17 -0.02803 -0.30913 -0.10584
O18 0.14097 -0.43631 -0.46818
O19 0.18289 0.20296 0.30936
O20 0.04375 0.18839 0.01465
O21 -0.11658 -0.10541 0.08331
O22 0.02410 0.33921 0.35045
O23 -0.05541 0.24451 -0.26146
O24 -0.14811 0.04215 0.10626
O25 0.19439 -0.20874 0.32051
O26 0.18955 0.39128 -0.26783
O27 0.00650 -0.32982 0.35957
O28 -0.07565 0.00556 -0.09599
O29 0.15514 0.47310 -0.50284
O30 0.17446 -0.36353 -0.25142
O31 0.06621 -0.12469 -0.23653
O32 0.08783 -0.32675 -0.41246
O33 -0.08277 0.08659 0.05912
O34 -0.08531 -0.07916 0.06230
O35 -0.20316 -0.10276 0.17950
O36 -0.00031 0.43932 0.37886
O37 -0.19257 0.22516 0.11805
O38 0.17821 -0.13100 0.24836
Na1 -0.00119 0.00489 0.02941
Na2 0.01031 -0.00016 -0.03042
Na3 -0.00222 0.00383 0.01214
Na4 0.01038 0.00284 -0.02875
Na5 -0.00057 -0.00395 0.02746
Na6 0.00146 -0.00413 0.01073
Hg1 -0.06037 0.01507 -0.06542
Hg2 0.00827 -0.00096 0.01871
Hg3 -0.06170 -0.01549 -0.06198
Hg4 0.00692 0.00510 0.02105

strain yz -2%
stress -0.0206 -0.0472 -0.0488 -1.7458 0.0028 0.2112
ε∞ 2.500059 2.607260 2.824204 -0.011714 -0.028728 -0.000075
H1 -0.08484 0.04119 0.06776
H2 -0.08099 -0.04170 0.06411
N1 -0.13875 0.20950 0.05206
N2 -0.01604 -0.02419 0.26105
N3 -0.10409 0.03531 0.18509
N4 -0.00597 0.02905 0.27007
N5 0.06514 0.18161 -0.09662
N6 -0.13173 -0.18261 0.03258
N7 0.11207 -0.39267 -0.28563
N8 0.10321 0.37136 -0.25154
N9 0.07547 -0.20726 -0.11968
N10 0.13278 -0.06843 -0.05974
N11 -0.10183 -0.00247 0.21420
N12 0.11490 0.04734 -0.02825
O1 0.00031 0.43932 -0.37886
O2 0.02803 -0.30913 0.10584
O3 0.14811 0.04215 -0.10626
O4 -0.00650 -0.32982 -0.35957
O5 0.11658 -0.10541 -0.08331
O6 0.19257 0.22516 -0.11805
O7 -0.04375 0.18839 -0.01465
O8 -0.08783 -0.32675 0.41246
O9 0.20316 -0.10276 -0.17950
O10 0.07565 0.00556 0.09599
O11 -0.00089 0.01127 0.16796
O12 -0.02410 0.33921 -0.35045
O13 -0.06621 -0.12469 0.23653
O14 -0.17821 -0.13100 -0.24836
O15 0.05541 0.24451 0.26146
O16 -0.00707 -0.01242 0.16738
O17 0.02669 0.31541 0.12450
O18 -0.15514 0.47310 0.50284
O19 -0.19439 -0.20874 -0.32051
O20 -0.03757 -0.18663 -0.01332
O21 0.11550 0.10685 -0.08347
O22 -0.02649 -0.37230 -0.38785
O23 0.04774 -0.23507 0.25013
O24 0.15335 -0.04274 -0.11325
O25 -0.18289 0.20296 -0.30937
O26 -0.17446 -0.36353 0.25142
O27 -0.00460 0.30062 -0.33487
O28 0.08072 -0.00655 0.09785
O29 -0.14097 -0.43631 0.46818
O30 -0.18955 0.39128 0.26783
O31 -0.05833 0.13548 0.23758
O32 -0.09659 0.35424 0.45590
O33 0.08531 -0.07916 -0.06230
O34 0.08277 0.08659 -0.05912
O35 0.19669 0.10028 -0.17945
O36 0.00362 -0.48039 -0.41170
O37 0.20227 -0.23738 -0.12338
O38 -0.16694 0.12538 -0.23880
Na1 0.00057 -0.00395 -0.02746
Na2 -0.01038 0.00284 0.02875
Na3 -0.00146 -0.00413 -0.01073
Na4 -0.01031 -0.00016 0.03042
Na5 0.00119 0.00489 -0.02941
Na6 0.00222 0.00383 -0.01214
Hg1 0.06170 -0.01549 0.06198
Hg2 -0.00692 0.00510 -0.02105
Hg3 0.06037 0.01507 0.06542
Hg4 -0.00827 -0.00096 -0.01871

strain xz +2%
stress -0.3387 -0.1368 -0.5007 0.0000 1.6315 0.0000
ε∞ 2.499387 2.606641 2.822276 0.000000 -0.022106 0.000000
H1 -0.28916 0.08282 0.24930
H2 0.28916 0.08282 -0.24930
N1 0.07792 0.09164 0.16545
N2 -0.20960 0.08433 0.29402
N3 -0.11094 0.11495 0.12387
N4 0.20960 0.08433 -0.29402
N5 0.17406 -0.02349 -0.13715
N6 -0.07792 0.09164 -0.16545
N7 0.01579 -0.08559 -0.02524
N8 -0.01579 -0.08559 0.02524
N9 -0.17406 -0.02349 0.13715
N10 -0.33613 -0.04150 -0.11370
N11 0.11094 0.11495 -0.12387
N12 0.33613 -0.04150 0.11370
O1 -0.05448 -0.00130 -0.07473
O2 0.01832 -0.03906 -0.12042
O3 -0.20065 -0.13727 0.13014
O4 0.00623 0.01048 -0.00978
O5 0.16542 -0.17566 -0.21361
O6 -0.32924 -0.18491 0.48504
O7 -0.58377 0.01223 0.47737
O8 0.22642 0.05943 -0.05881
O9 0.34005 -0.19719 -0.37101
O10 0.25379 -0.04349 0.22772
O11 -0.03932 -0.03207 -0.25938
O12 -0.09069 0.02707 0.20185
O13 -0.07841 0.03925 0.12352
O14 0.19549 0.12794 0.17211
O15 -0.43957 -0.03516 -0.47054
O16 0.03932 -0.03207 0.25938
O17 -0.01832 -0.03906 0.12042
O18 -0.01245 0.12934 0.13634
O19 0.41191 0.16630 0.28455
O20 0.58377 0.01223 -0.47737
O21 -0.16542 -0.17566 0.21361
O22 0.09069 0.02707 -0.20185
O23 0.43957 -0.03516 0.47054
O24 0.20065 -0.13727 -0.13014
O25 -0.41191 0.16630 -0.28455
O26 0.21600 0.15281 -0.23503
O27 -0.00623 0.01048 0.00978
O28 -0.25379 -0.04349 -0.22772
O29 0.01245 0.12934 -0.13634
O30 -0.21600 0.15281 0.23503
O31 0.07841 0.03925 -0.12352
O32 -0.22642 0.05943 0.05881
O33 0.30378 -0.16892 -0.27119
O34 -0.30378 -0.16892 0.27119
O35 -0.34005 -0.19719 0.37101
O36 0.05448 -0.00130 0.07473
O37 0.32924 -0.18491 -0.48504
O38 -0.19549 0.12794 -0.17211
Na1 0.01388 -0.00694 0.00909
Na2 0.00560 -0.00652 0.00313
Na3 -0.01422 -0.01393 0.02578
Na4 -0.00560 -0.00652 -0.00313
Na5 -0.01388 -0.00694 -0.00909
Na6 0.01422 -0.01393 -0.02578
Hg1 -0.03172 -0.00678 -0.03431
Hg2 -0.03391 0.10120 0.00499
Hg3 0.03172 -0.00678 0.03431
Hg4 0.03391 0.10120 -0.00499

strain xz -2%
stress 0.2473 0.0880 0.3898 0.0000 -1.6227 0.0000
ε∞ 2.500191 2.607476 2.824983 0.000000 -0.035480 0.000000
H1 0.26659 -0.07394 -0.23239
H2 -0.26659 -0.07394 0.23239
N1 -0.10970 -0.09817 -0.19946
N2 0.18754 -0.06563 -0.28692
N3 0.09657 -0.09334 -0.10613
N4 -0.18754 -0.06563 0.28692
N5 -0.13272 0.01902 0.11368
N6 0.10970 -0.09817 0.19946
N7 -0.01627 0.08622 0.01876
N8 0.01627 0.08622 -0.01876
N9 0.13272 0.01902 -0.11368
N10 0.36358 0.05516 0.12321
N11 -0.09657 -0.09334 0.10613
N12 -0.36358 0.05516 -0.12321
O1 0.04918 -0.00078 0.07130
O2 -0.02117 0.03096 0.12855
O3 0.19639 0.13383 -0.12796
O4 -0.00503 -0.00994 0.00785
O5 -0.15373 0.16935 0.20904
O6 0.31141 0.16617 -0.45004
O7 0.53216 -0.01167 -0.43891
O8 -0.21169 -0.05086 0.05642
O9 -0.32036 0.17864 0.34757
O10 -0.26580 0.04831 -0.23346
O11 0.04996 0.04114 0.25648
O12 0.09241 -0.03222 -0.19544
O13 0.07850 -0.04102 -0.12067
O14 -0.21127 -0.14020 -0.18576
O15 0.47974 0.04091 0.51368
O16 -0.04996 0.04114 -0.25648
O17 0.02117 0.03096 -0.12855
O18 0.01616 -0.12782 -0.13849
O19 -0.44292 -0.18310 -0.30258
O20 -0.53216 -0.01167 0.43891
O21 0.15373 0.16935 -0.20904
O22 -0.09241 -0.03222 0.19544
O23 -0.47974 0.04091 -0.51368
O24 -0.19639 0.13383 0.12796
O25 0.44292 -0.18310 0.30258
O26 -0.21059 -0.14406 0.22464
O27 0.00503 -0.00994 -0.00785
O28 0.26580 0.04831 0.23346
O29 -0.01616 -0.12782 0.13849
O30 0.21059 -0.14406 -0.22464
O31 -0.07850 -0.04102 0.12067
O32 0.21169 -0.05086 -0.05642
O33 -0.27703 0.16360 0.26045
O34 0.27703 0.16360 -0.26045
O35 0.32036 0.17864 -0.34757
O36 -0.04918 -0.00078 -0.07130
O37 -0.31141 0.16617 0.45004
O38 0.21127 -0.14020 0.18576
Na1 -0.01236 0.00751 -0.00771
Na2 -0.00595 0.00617 -0.00303
Na3 0.01664 0.01438 -0.02227
Na4 0.00595 0.00617 0.00303
Na5 0.01236 0.00751 0.00771
Na6 -0.01664 0.01438 0.02227
Hg1 0.03502 0.00765 0.02980
Hg2 0.02717 -0.09627 -0.00364
Hg3 -0.03502 0.00765 -0.02980
Hg4 -0.02717 -0.09627 0.00364

strain xy +2%
stress -0.0351 -0.0369 -0.0236 -0.2111 0.0053 1.4170
ε∞ 2.500091 2.607193 2.824060 0.001424 -0.028806 0.008028
H1 -0.11366 0.08120 0.09022
H2 -0.10752 -0.07906 0.08435
N1 0.17492 -0.08374 0.12322
N2 0.09997 -0.10188 0.00422
N3 0.04124 -0.16769 0.08075
N4 0.06595 0.08494 0.00738
N5 -0.00076 0.19617 -0.04424
N6 0.14828 0.05938 0.11646
N7 0.00580 0.02054 -0.07010
N8 0.00547 -0.02210 -0.06554
N9 0.01082 -0.18712 -0.06609
N10 -0.27810 -0.01138 -0.09277
N11 0.02191 0.13964 0.08148
N12 -0.28167 0.01392 -0.09856
O1 0.20863 0.23534 0.01563
O2 0.01356 0.00653 -0.04187
O3 0.26120 0.30863 -0.14091
O4 0.02360 0.18932 -0.01436
O5 0.28264 -0.12160 -0.16705
O6 0.21025 0.25733 -0.14299
O7 -0.08030 0.23650 0.01751
O8 -0.17861 -0.07318 0.08122
O9 0.23846 -0.11150 -0.17843
O10 -0.43885 0.45331 -0.05179
O11 -0.49894 -0.32430 -0.00359
O12 0.09093 -0.12285 0.00282
O13 -0.34042 0.55142 0.06440
O14 0.16292 0.15991 0.16381
O15 0.03663 -0.11268 -0.07596
O16 -0.54432 0.34692 -0.00468
O17 0.01499 -0.00872 -0.04543
O18 -0.04220 0.21427 0.11754
O19 0.23379 0.11274 0.20667
O20 -0.07390 -0.23279 0.00950
O21 0.27558 0.11809 -0.15832
O22 0.09104 0.11965 0.00274
O23 0.03666 0.11547 -0.07749
O24 0.27686 -0.33184 -0.15405
O25 0.24098 -0.11458 0.21422
O26 -0.15816 -0.13720 0.18408
O27 0.02079 -0.18797 -0.01328
O28 -0.40129 -0.41855 -0.04560
O29 -0.04500 -0.21413 0.11379
O30 -0.16381 0.14806 0.19912
O31 -0.31906 -0.50894 0.05668
O32 -0.18453 0.07499 0.09041
O33 0.07680 0.04578 -0.09283
O34 0.07458 -0.04136 -0.08825
O35 0.23185 0.10893 -0.17689
O36 0.21715 -0.24746 0.00962
O37 0.21550 -0.26795 -0.15196
O38 0.16793 -0.16205 0.17180
Na1 -0.02896 -0.00952 -0.00423
Na2 0.00702 0.00474 -0.00929
Na3 0.00469 0.00681 0.01140
Na4 0.00512 -0.00683 -0.00957
Na5 -0.03323 0.01153 -0.00450
Na6 0.00573 -0.00533 0.01046
Hg1 0.00221 -0.01817 -0.06375
Hg2 0.00628 -0.13384 0.04529
Hg3 -0.00043 0.01561 -0.06347
Hg4 0.00501 0.12871 0.04103

strain xy -2%
stress -0.0351 -0.0369 -0.0236 0.2111 0.0053 -1.4170
ε∞ 2.500091 2.607193 2.824060 -0.001424 -0.028806 -0.008028
H1 0.10752 -0.07906 -0.08435
H2 0.11366 0.08120 -0.09022
N1 -0.14828 0.05938 -0.11646
N2 -0.06595 0.08494 -0.00738
N3 -0.02191 0.13964 -0.08148
N4 -0.09997 -0.10188 -0.00422
N5 -0.01082 -0.18712 0.06609
N6 -0.17492 -0.08374 -0.12322
N7 -0.00547 -0.02210 0.06554
N8 -0.00580 0.02054 0.07010
N9 0.00076 0.19617 0.04424
N10 0.28167 0.01392 0.09855
N11 -0.04124 -0.16769 -0.08075
N12 0.27810 -0.01138 0.09277
O1 -0.21715 -0.24747 -0.00962
O2 -0.01499 -0.00872 0.04543
O3 -0.27686 -0.33184 0.15405
O4 -0.02079 -0.18797 0.01328
O5 -0.27558 0.11809 0.15832
O6 -0.21551 -0.26795 0.15196
O7 0.07390 -0.23279 -0.00950
O8 0.18453 0.07499 -0.09041
O9 -0.23185 0.10893 0.17689
O10 0.40129 -0.41855 0.04560
O11 0.54432 0.34692 0.00468
O12 -0.09104 0.11965 -0.00274
O13 0.31906 -0.50895 -0.05668
O14 -0.16793 -0.16205 -0.17180
O15 -0.03666 0.11547 0.07749
O16 0.49894 -0.32430 0.00359
O17 -0.01356 0.00653 0.04187
O18 0.04500 -0.21414 -0.11379
O19 -0.24098 -0.11458 -0.21422
O20 0.08030 0.23650 -0.01751
O21 -0.28264 -0.12160 0.16705
O22 -0.09093 -0.12285 -0.00282
O23 -0.03663 -0.11268 0.07596
O24 -0.26120 0.30863 0.14091
O25 -0.23379 0.11274 -0.20667
O26 0.16381 0.14806 -0.19912
O27 -0.02360 0.18932 0.01436
O28 0.43885 0.45331 0.05179
O29 0.04220 0.21427 -0.11754
O30 0.15816 -0.13720 -0.18408
O31 0.34042 0.55142 -0.06440
O32 0.17861 -0.07318 -0.08122
O33 -0.07458 -0.04136 0.08825
O34 -0.07680 0.04578 0.09283
O35 -0.23846 -0.11150 0.17843
O36 -0.20863 0.23534 -0.01563
O37 -0.21025 0.25733 0.14299
O38 -0.16292 0.15991 -0.16381
Na1 0.03323 0.01153 0.00450
Na2 -0.00512 -0.00683 0.00957
Na3 -0.00573 -0.00533 -0.01046
Na4 -0.00702 0.00474 0.00929
Na5 0.02896 -0.00952 0.00423
Na6 -0.00469 0.00681 -0.01140
Hg1 0.00043 0.01561 0.06347
Hg2 -0.00501 0.12870 -0.04103
Hg3 -0.00221 -0.01817 0.06375
Hg4 -0.00628 -0.13384 -0.04529
```

For the strain xx, ε∞ xx has the slope (2.501731 − 2.498070)/0.02 = 0.1831. The slope of the inverse is −ε∞⁻¹ (slope) ε∞⁻¹. Here and for the indices, ε∞ is the unstrained one of the permittivity's run, from a mesh of 3×3×2, whose xx, yy, zz, yz, xz and xy are 2.4997, 2.6069, 2.8237, 0.0000, -0.0288, 0.0000. With the light's pairs xx, yy, zz, yz, xz and xy as rows and the strains as columns, and averaged over the symmetry, p with the atoms held is:

```
-0.030   0.060   0.042   0.000   0.002   0.000
 0.068  -0.037   0.016   0.000   0.003   0.000
 0.068   0.001  -0.134   0.000   0.008   0.000
 0.000   0.000   0.000  -0.080   0.000  -0.010
-0.020  -0.020   0.012   0.000  -0.047   0.000
 0.000   0.000   0.000  -0.001   0.000  -0.062
```

The strain's forces shift the atoms by the inverse of the force constants times those forces, and the Raman tensors turn the shifts into a further change of ε∞, 4π/V times their product. That adds:

```
 0.149   0.134   0.179   0.000  -0.006   0.000
 0.191   0.261   0.208   0.000   0.004   0.000
 0.193   0.198   0.273   0.000  -0.008   0.000
 0.000   0.000   0.000   0.034   0.000   0.013
-0.004   0.011  -0.004   0.000   0.034   0.000
 0.000   0.000   0.000  -0.002   0.000   0.020
```

So the whole tensor is:

```
 0.119   0.194   0.221   0.000  -0.003   0.000
 0.259   0.224   0.224   0.000   0.008   0.000
 0.262   0.199   0.139   0.000   0.000   0.000
 0.000   0.000   0.000  -0.046   0.000   0.003
-0.023  -0.009   0.008   0.000  -0.013   0.000
 0.000   0.000   0.000  -0.003   0.000  -0.042
```

The strain zz was repeated from a mesh of 4×4×3, which returned these values of ε∞ for its two senses:

```
2.497382 2.606054 2.834991 0.000000 -0.029814 0.000000
2.502624 2.608207 2.813602 0.000000 -0.027931 0.000000
```

Its largest entry is p₃₁ = 0.262. The entries with the atoms held miss the crystal's symmetry by up to 0.0000, the tests of the frequencies move the ions' part by up to 0.0049, and the Raman tensors' error by up to 0.0076. That repeat moves its column by up to 0.0001. In quadrature, and rounded up, that is ±0.010. The cutoff and the size of the strains weren't tested.

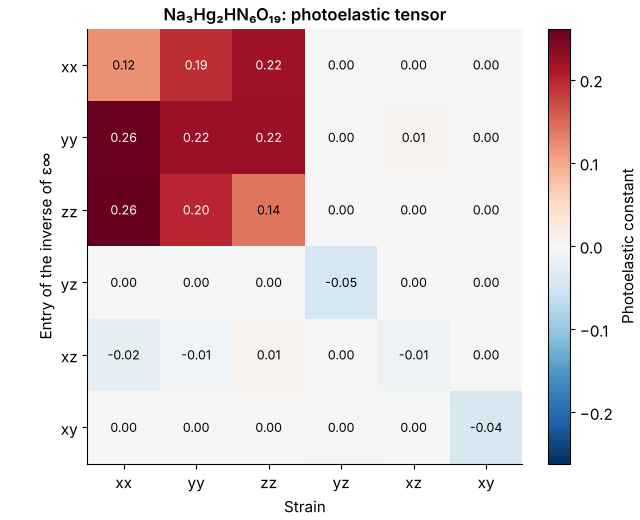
The photoelastic constants of polymorph F1 of Na3Hg2HN6O19, with the atoms free: the change of each entry of the inverse of ε∞ for each strain.

The same stresses and forces give the elastic constants in GPa, with the atoms free:

```
34.5  20.1  23.7   0.0  -3.7   0.0
20.1  42.4  19.6   0.0  -1.1   0.0
23.7  19.6  45.4   0.0  -1.6   0.0
 0.0   0.0   0.0  14.1   0.0   0.8
-3.7  -1.1  -1.6   0.0  15.1   0.0
 0.0   0.0   0.0   0.8   0.0  11.2
```

Their inverse gives the strains for a pressure of 1 GPa as -1.7115, -1.1833, -0.8180, 0.0000, -0.5986, 0.0000%. Through p, ε∞ then changes by 0.03835, 0.06092 and 0.06364 along x, y and z, and over 2n that is 0.01213, 0.01886 and 0.01894 in the index for each GPa.

Sound bends light in proportion to n⁶p²/ρv³. The density ρ is 3802 kg/m³, and the speed v of a compression along each axis, taken as √(C/ρ) with that axis's own constant, is 3011, 3339 and 3456 m/s. With the light's polarisation as rows and the sound's direction as columns, the figures in 10⁻¹⁵ s³/kg are:

```
 2.14   4.15   4.87
11.47   6.27   5.67
14.84   6.31   2.78
```

That leaves out the coupling to shear waves along an axis of low symmetry.

The error bars are numerical, and rounded up. They leave out the functional's own error, which is usually the larger, and all effects of temperature.

```
Our DFT code, r²SCAN+rVV10, the stress and forces of a strained cell: 62 atoms (P2_1 at rest), 4×4×3 k-points, 500 eV, 16 s (median of 12 runs) on one NVIDIA GB200 GPU
Our DFT code, r²SCAN, ε∞ of a strained cell: 62 atoms (P2_1 at rest), 3×3×2 k-points, 500 eV, 44 s (median of 12 runs) on one NVIDIA GB200 GPU
Our DFT code, r²SCAN, ε∞ of a strained cell, from a finer mesh: 62 atoms (P2_1 at rest), 4×4×3 k-points, 500 eV, 109 s (median of 2 runs) on one NVIDIA GB200 GPU
```
